# The electronic structure of Ti6Sn2PbBr36, state by state (part 1 of 2)

The nominal charges in Ti6Sn2PbBr36 are Ti +4, Sn +4, Pb +4 and Br -1. A search with a learned interatomic potential found its low states, of which a few were chosen to stand for the rest. The states were relaxed in DFT (VASP 6.6.1, r²SCAN+rVV10, PAW, a cutoff of 600 eV, no spin-orbit coupling and no U), keeping their symmetry. They were picked by the potential's energies, as the lowest states of the close polymorphs and of some unlike ones, with samples of the orderings, so some low states are left out. The relaxations used a coarser k-mesh than the final energies and bands. A structure is given by its space group, its conventional cell in Å and degrees, and one atom of each site, with its Wyckoff position and fractional coordinates. Wave vectors and meshes refer to the primitive cell that was calculated, which isn't always the one printed. An atom's neighbours are those within 1.2 times the distance of its nearest, with each distance scaled by the two atoms' covalent radii, and any within the sum of those radii.

F1-1, one ordering of polymorph F1, has 45 atoms in the cell that was calculated.
Its relaxation, from the learned potential's structure, with the volume in Å³/atom, the pressure in GPa, the largest force in eV/Å and the energy in meV/atom above the last step's:
33.801 +0.69 0.391 +1.65
34.482 +0.50 0.387 +1.22
34.519 +0.03 0.024 0.00
Relaxed:
I222; a 11.045, b 16.733, c 16.809, α 90.0, β 90.0, γ 90.0
Ti 8k 0.000 0.667 0.333
Ti 4g 0.500 0.167 0.500
Sn 4i 0.000 0.000 0.167
Pb 2c 0.000 0.000 0.500
Br 8k 0.376 0.248 0.423
Br 8k 0.125 0.748 0.411
Br 8k 0.371 0.585 0.416
Br 8k 0.381 0.912 0.418
Br 8k 0.125 0.252 0.256
Br 8k 0.381 0.088 0.248
Br 8k 0.135 0.089 0.414
Br 8k 0.870 0.915 0.750
Br 8k 0.119 0.412 0.415
Ti has 4 Br at 2.32 Å; Sn has 4 Br at 2.46 Å; Pb has 4 Br at 2.55 Å.
By those neighbours, no two Ti share an anion; no two Sn share an anion; no two Pb share an anion. All the bonds between cations and anions together form isolated groups.

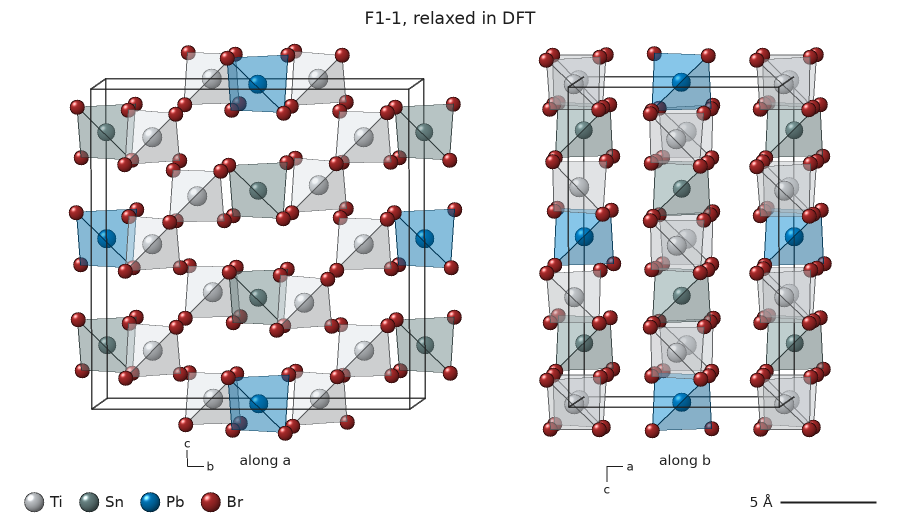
F1-1, relaxed in DFT, seen along a (left) and along b (right), with its conventional cell outlined. Polyhedra are drawn round Ti, Sn and Pb.

Volume 34.52 Å³/atom. Energy 0.0 meV/atom above DFT's lowest, where the learned potential had 0.0 above its own lowest of these.
On the final k-mesh, 3×2×2, the largest force is 0.019 eV/Å.
The gap is 1.96 eV, and the smallest direct one 1.97 eV.
The valence top lies at k = (0.000, 0.500, 0.000) in the calculated cell's axes, and is 99% Br p. Its inverse masses along x, y and z are 0.77, -0.42 and 0.50 per electron mass.
The conduction bottom lies at k = (0.000, 0.500, 0.500) in the calculated cell's axes, and is 61% Br p, 30% Pb s and 4% Ti d. Its inverse masses along x, y and z are 0.29, 0.07 and 0.07 per electron mass.
The relaxation and the bands in r²SCAN+rVV10 took 6641 s on 16 CPU cores (AMD EPYC).
In our DFT code, on that code's own k-mesh, r²SCAN without rVV10 gives a gap of 1.97 eV and the hybrid with 28.8% exact exchange 3.87 eV. That share is 1/ε∞, with ε∞ = 3.47 from r²SCAN's linear response for this state. Adding the shift gives 3.86 eV.
The density of states per eV and atom, smeared by 0.1 eV, against the energy in eV from the valence top. An orbital's share counts only what lies in the atoms' spheres. Energies with no states are left out. Columns: total, Ti s, Ti d, Br p, Br d, Sn s, Sn p, Pb s, Pb p.
-7.2: 0.09 0.00 0.00 0.01 0.00 0.00 0.00 0.05 0.00
-7.0: 0.12 0.00 0.00 0.02 0.00 0.00 0.00 0.06 0.00
-6.4: 0.02 0.00 0.00 0.00 0.00 0.01 0.00 0.00 0.00
-6.2: 0.32 0.00 0.00 0.07 0.00 0.09 0.00 0.00 0.00
-6.0: 0.10 0.00 0.00 0.02 0.00 0.03 0.00 0.00 0.00
-3.2: 0.01 0.00 0.00 0.01 0.00 0.00 0.00 0.00 0.00
-3.0: 0.43 0.01 0.00 0.20 0.00 0.00 0.04 0.00 0.00
-2.8: 1.12 0.03 0.01 0.52 0.00 0.00 0.09 0.00 0.01
-2.6: 1.41 0.07 0.01 0.69 0.00 0.00 0.03 0.00 0.03
-2.4: 0.60 0.02 0.03 0.29 0.00 0.00 0.00 0.00 0.01
-2.2: 1.72 0.00 0.18 0.84 0.00 0.00 0.01 0.00 0.00
-2.0: 2.11 0.00 0.20 1.04 0.01 0.00 0.01 0.00 0.01
-1.8: 1.92 0.00 0.18 0.96 0.01 0.00 0.01 0.00 0.00
-1.6: 1.41 0.00 0.09 0.72 0.00 0.00 0.00 0.00 0.00
-1.4: 1.12 0.00 0.06 0.58 0.00 0.00 0.00 0.00 0.00
-1.2: 1.06 0.00 0.06 0.56 0.00 0.00 0.00 0.00 0.00
-1.0: 1.31 0.00 0.06 0.71 0.00 0.00 0.00 0.00 0.00
-0.8: 1.57 0.00 0.05 0.90 0.00 0.00 0.00 0.00 0.00
-0.6: 1.84 0.00 0.03 1.10 0.00 0.00 0.00 0.00 0.00
-0.4: 2.23 0.00 0.02 1.38 0.00 0.00 0.00 0.00 0.00
-0.2: 2.33 0.00 0.02 1.49 0.00 0.00 0.00 0.00 0.00
0.0: 1.11 0.00 0.01 0.73 0.00 0.00 0.00 0.00 0.00
0.2: 0.04 0.00 0.00 0.02 0.00 0.00 0.00 0.00 0.00
1.8: 0.04 0.00 0.00 0.02 0.00 0.00 0.00 0.01 0.00
2.0: 0.17 0.00 0.00 0.09 0.00 0.00 0.00 0.04 0.00
2.2: 0.02 0.00 0.00 0.01 0.00 0.00 0.00 0.00 0.00
2.8: 0.27 0.00 0.18 0.03 0.00 0.00 0.00 0.00 0.00
3.0: 1.69 0.00 1.11 0.21 0.03 0.01 0.00 0.00 0.00
3.2: 0.91 0.00 0.49 0.17 0.01 0.03 0.00 0.00 0.00
3.4: 0.36 0.00 0.12 0.10 0.01 0.03 0.00 0.00 0.00
3.6: 2.04 0.00 1.16 0.31 0.04 0.01 0.00 0.00 0.00
3.8: 1.74 0.00 0.99 0.28 0.03 0.01 0.00 0.00 0.00
4.0: 0.08 0.00 0.04 0.01 0.00 0.00 0.00 0.00 0.00
5.8: 0.04 0.00 0.00 0.01 0.00 0.00 0.00 0.00 0.00
6.0: 0.51 0.00 0.00 0.08 0.02 0.00 0.07 0.00 0.06
6.2: 0.76 0.00 0.01 0.12 0.04 0.00 0.14 0.00 0.06
6.4: 0.56 0.00 0.00 0.09 0.03 0.00 0.12 0.00 0.04
6.6: 0.14 0.00 0.00 0.02 0.01 0.00 0.03 0.00 0.01
6.8: 0.01 0.00 0.00 0.00 0.00 0.00 0.00 0.00 0.00
7.0: 0.04 0.00 0.00 0.00 0.00 0.00 0.00 0.00 0.00
7.2: 0.13 0.00 0.00 0.01 0.00 0.00 0.00 0.00 0.00
7.4: 0.05 0.00 0.00 0.00 0.00 0.00 0.00 0.00 0.00
7.6: 0.08 0.00 0.00 0.01 0.00 0.00 0.00 0.00 0.00
7.8: 0.15 0.00 0.00 0.01 0.00 0.00 0.00 0.00 0.00
8.0: 0.18 0.00 0.00 0.02 0.00 0.00 0.00 0.00 0.00
8.2: 0.23 0.00 0.00 0.02 0.01 0.00 0.00 0.00 0.00
8.4: 0.42 0.01 0.01 0.03 0.02 0.00 0.00 0.00 0.00

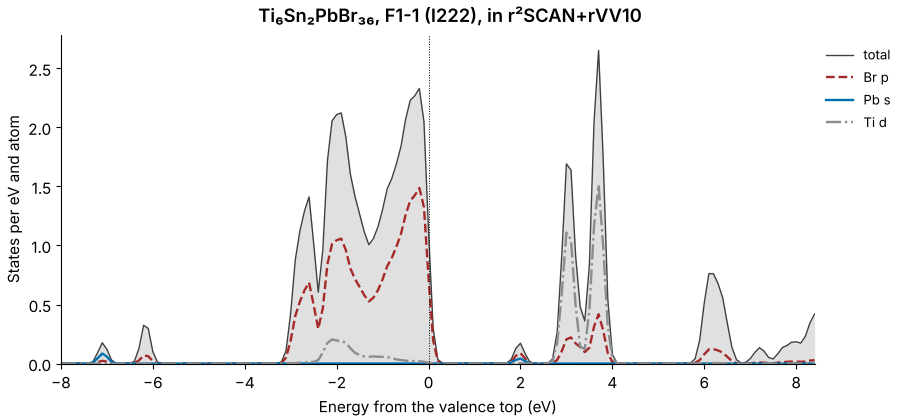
Density of states of F1-1, smeared by 0.1 eV. The gap on the k-mesh is 1.96 eV. The valence top has most weight on Br p, and the conduction bottom on Br p. No bands along a path were calculated for this cell of 45 atoms.

F1-10, an ordering of polymorph F1, has 45 atoms in the cell that was calculated.
Its relaxation, from the learned potential's structure, with the volume in Å³/atom, the pressure in GPa, the largest force in eV/Å and the energy in meV/atom above the last step's:
33.846 +0.68 0.387 +1.68
34.528 +0.50 0.381 +1.27
34.561 +0.04 0.024 0.00
Relaxed:
P1; a 11.040, b 13.076, c 13.078, α 79.4, β 65.2, γ 65.2
Ti 0.668 0.000 0.666
Ti 0.833 0.166 0.167
Ti 0.999 0.668 0.333
Ti 0.167 0.833 0.833
Ti 0.334 0.000 0.334
Ti 0.333 0.333 0.000
Sn 0.667 0.665 0.000
Sn 0.000 0.334 0.666
Pb 0.500 0.500 0.499
Br 0.211 0.167 0.672
Br 0.452 0.661 0.164
Br 0.209 0.833 0.993
Br 0.287 0.335 0.842
Br 0.198 0.507 0.333
Br 0.620 0.002 0.508
Br 0.374 0.160 0.335
Br 0.452 0.325 0.501
Br 0.367 0.835 0.674
Br 0.633 0.326 0.165
Br 0.378 0.492 0.997
Br 0.626 0.665 0.829
Br 0.535 0.842 0.337
Br 0.788 0.330 0.833
Br 0.548 0.497 0.675
Br 0.468 0.001 0.827
Br 0.535 0.173 0.998
Br 0.797 0.670 0.493
Br 0.707 0.835 0.003
Br 0.790 0.007 0.168
Br 0.720 0.502 0.324
Br 0.965 0.992 0.833
Br 0.715 0.158 0.662
Br 0.959 0.331 0.496
Br 0.881 0.500 0.003
Br 0.133 0.997 0.492
Br 0.876 0.165 0.327
Br 0.955 0.671 0.174
Br 0.869 0.840 0.664
Br 0.133 0.333 0.161
Br 0.043 0.504 0.668
Br 0.125 0.673 0.834
Br 0.034 0.167 0.009
Br 0.280 0.676 0.498
Br 0.045 0.827 0.330
Br 0.294 0.998 0.174
Ti has 4 Br at 2.32 Å; Sn has 4 Br at 2.46 Å; Pb has 4 Br at 2.55 Å.
By those neighbours, no two Ti share an anion; no two Sn share an anion; no two Pb share an anion. All the bonds between cations and anions together form isolated groups.

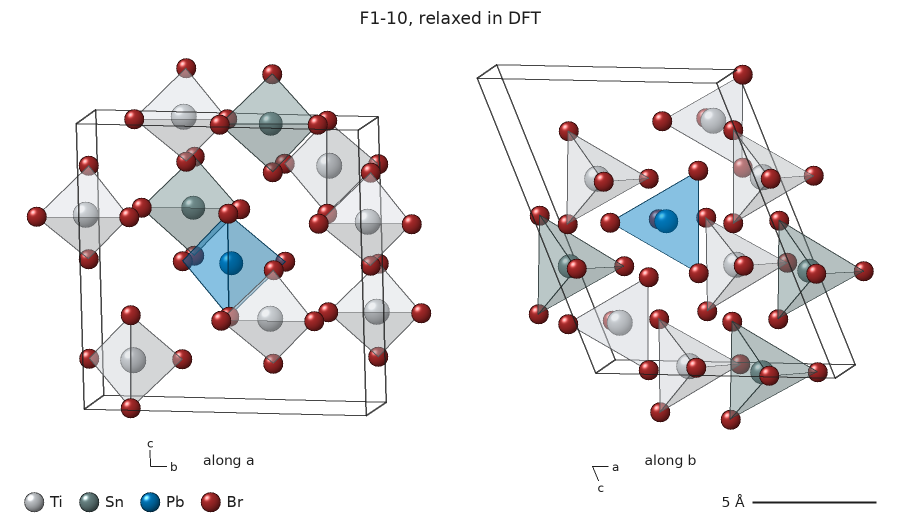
F1-10, relaxed in DFT, seen along a (left) and along b (right), with its conventional cell outlined. Polyhedra are drawn round Ti, Sn and Pb.

Volume 34.56 Å³/atom. Energy +0.3 meV/atom above DFT's lowest, where the learned potential had +0.2 above its own lowest of these.
On the final k-mesh, 3×2×2, the largest force is 0.030 eV/Å.
The gap is 1.95 eV, and direct.
The valence top lies at k = (0.000, 0.000, 0.500) in the calculated cell's axes, and is 99% Br p. Its inverse masses along x, y and z are 0.51, 0.36 and 0.03 per electron mass.
The conduction bottom lies at k = (0.000, 0.000, 0.500) in the calculated cell's axes, and is 63% Br p and 30% Pb s. Its inverse masses along x, y and z are 0.17, 0.03 and 0.05 per electron mass.
The relaxation and the bands in r²SCAN+rVV10 took 8707 s on 16 CPU cores (AMD EPYC).
In our DFT code, on that code's own k-mesh, r²SCAN without rVV10 gives a gap of 1.97 eV and the hybrid with 28.8% exact exchange 3.86 eV. That share is 1/ε∞, with ε∞ = 3.47 from r²SCAN's linear response for F1-1, since this one's own ε∞ wasn't calculated. Adding the shift gives 3.85 eV.
The bands nearest the valence top, in eV from it:
Γ: -0.14 -0.12 -0.11 -0.09 -0.09 -0.04 -0.03 -0.02 1.96 2.93 2.95 2.96 2.98 3.00 3.01 3.05
X: -0.16 -0.12 -0.11 -0.09 -0.07 -0.06 -0.04 0.00 1.96 2.92 2.94 2.96 2.99 3.02 3.03 3.04
Y: -0.16 -0.11 -0.10 -0.09 -0.07 -0.06 -0.03 0.00 1.95 2.91 2.95 2.97 2.99 3.00 3.02 3.04
Z: -0.16 -0.15 -0.13 -0.11 -0.10 -0.07 -0.06 -0.04 1.97 2.96 2.98 2.98 3.00 3.01 3.03 3.04
R: -0.15 -0.14 -0.13 -0.12 -0.11 -0.08 -0.07 -0.02 1.98 2.95 2.98 2.98 3.00 3.01 3.04 3.05
T: -0.16 -0.15 -0.13 -0.13 -0.10 -0.09 -0.05 -0.04 1.97 2.95 2.96 2.99 3.01 3.02 3.03 3.04
U: -0.17 -0.16 -0.14 -0.13 -0.09 -0.06 -0.04 -0.03 1.98 2.95 2.96 3.00 3.01 3.02 3.03 3.05
V: -0.15 -0.13 -0.13 -0.12 -0.11 -0.10 -0.09 -0.07 1.95 2.87 2.94 2.99 3.00 3.02 3.03 3.05
0.2 of the way from Γ to X: -0.14 -0.12 -0.11 -0.09 -0.08 -0.05 -0.03 -0.02 1.96 2.93 2.95 2.96 2.98 3.00 3.01 3.05
0.4 of the way from Γ to X: -0.14 -0.13 -0.10 -0.09 -0.08 -0.07 -0.04 -0.01 1.96 2.93 2.95 2.96 2.98 3.00 3.02 3.05
0.6 of the way from Γ to X: -0.14 -0.13 -0.11 -0.09 -0.08 -0.06 -0.05 0.00 1.96 2.93 2.95 2.96 2.99 3.01 3.02 3.04
0.8 of the way from Γ to X: -0.15 -0.12 -0.11 -0.09 -0.07 -0.06 -0.04 0.00 1.96 2.92 2.94 2.96 2.99 3.01 3.03 3.04
0.2 of the way from Y to Γ: -0.16 -0.12 -0.10 -0.09 -0.08 -0.06 -0.03 0.00 1.95 2.92 2.95 2.97 2.99 3.00 3.03 3.04
0.4 of the way from Y to Γ: -0.14 -0.12 -0.10 -0.09 -0.08 -0.07 -0.03 0.00 1.95 2.92 2.95 2.97 2.98 3.00 3.02 3.04
0.6 of the way from Y to Γ: -0.13 -0.13 -0.11 -0.09 -0.08 -0.07 -0.03 -0.01 1.96 2.93 2.95 2.97 2.98 3.00 3.02 3.05
0.8 of the way from Y to Γ: -0.14 -0.12 -0.11 -0.09 -0.09 -0.06 -0.02 -0.02 1.96 2.93 2.95 2.96 2.98 3.00 3.01 3.05
0.2 of the way from Γ to Z: -0.13 -0.12 -0.10 -0.10 -0.09 -0.06 -0.03 -0.01 1.96 2.93 2.95 2.96 2.98 3.00 3.01 3.05
0.4 of the way from Γ to Z: -0.15 -0.12 -0.11 -0.10 -0.09 -0.08 -0.03 -0.01 1.96 2.94 2.95 2.97 2.98 3.00 3.02 3.04
0.6 of the way from Γ to Z: -0.17 -0.14 -0.12 -0.10 -0.09 -0.08 -0.03 -0.02 1.97 2.95 2.96 2.98 2.98 3.01 3.03 3.04
0.8 of the way from Γ to Z: -0.17 -0.15 -0.14 -0.11 -0.09 -0.07 -0.05 -0.04 1.97 2.96 2.97 2.98 2.99 3.01 3.03 3.04
0.2 of the way from R to Γ: -0.16 -0.14 -0.13 -0.12 -0.10 -0.08 -0.06 -0.02 1.98 2.95 2.97 2.98 2.99 3.02 3.04 3.05
0.4 of the way from R to Γ: -0.15 -0.13 -0.12 -0.11 -0.09 -0.07 -0.05 -0.01 1.97 2.95 2.96 2.98 2.99 3.02 3.03 3.04
0.6 of the way from R to Γ: -0.15 -0.13 -0.11 -0.10 -0.09 -0.06 -0.04 -0.01 1.97 2.94 2.96 2.97 2.98 3.01 3.02 3.05
0.8 of the way from R to Γ: -0.14 -0.12 -0.11 -0.09 -0.08 -0.06 -0.04 -0.01 1.96 2.93 2.95 2.96 2.98 3.00 3.02 3.05
0.2 of the way from Γ to T: -0.14 -0.12 -0.10 -0.10 -0.09 -0.05 -0.04 -0.01 1.96 2.93 2.95 2.97 2.98 3.00 3.01 3.05
0.4 of the way from Γ to T: -0.15 -0.12 -0.11 -0.10 -0.09 -0.07 -0.05 -0.01 1.96 2.94 2.96 2.97 2.99 3.00 3.02 3.05
0.6 of the way from Γ to T: -0.17 -0.13 -0.12 -0.10 -0.09 -0.08 -0.05 -0.02 1.97 2.94 2.96 2.98 3.00 3.01 3.02 3.04
0.8 of the way from Γ to T: -0.17 -0.14 -0.12 -0.11 -0.10 -0.09 -0.05 -0.03 1.97 2.95 2.96 2.99 3.01 3.02 3.02 3.04
0.2 of the way from U to Γ: -0.18 -0.15 -0.13 -0.13 -0.09 -0.06 -0.05 -0.02 1.98 2.95 2.96 2.99 3.01 3.02 3.03 3.05
0.4 of the way from U to Γ: -0.18 -0.14 -0.12 -0.11 -0.09 -0.06 -0.05 -0.01 1.97 2.94 2.96 2.98 3.00 3.01 3.03 3.05
0.6 of the way from U to Γ: -0.16 -0.13 -0.11 -0.10 -0.08 -0.06 -0.04 -0.01 1.97 2.93 2.96 2.97 2.99 3.00 3.02 3.05
0.8 of the way from U to Γ: -0.13 -0.13 -0.11 -0.09 -0.08 -0.05 -0.04 -0.01 1.96 2.93 2.95 2.96 2.98 3.00 3.01 3.05
0.2 of the way from Γ to V: -0.14 -0.12 -0.11 -0.09 -0.08 -0.07 -0.03 -0.01 1.96 2.93 2.95 2.97 2.98 3.00 3.02 3.05
0.4 of the way from Γ to V: -0.14 -0.14 -0.12 -0.10 -0.09 -0.06 -0.05 0.01 1.96 2.92 2.94 2.97 2.98 3.01 3.03 3.04
0.6 of the way from Γ to V: -0.16 -0.14 -0.12 -0.10 -0.09 -0.08 -0.06 0.00 1.96 2.90 2.95 2.98 3.00 3.01 3.02 3.04
0.8 of the way from Γ to V: -0.16 -0.14 -0.13 -0.12 -0.10 -0.09 -0.08 -0.04 1.96 2.88 2.95 2.99 3.00 3.02 3.03 3.04
The density of states per eV and atom, smeared by 0.1 eV, against the energy in eV from the valence top. An orbital's share counts only what lies in the atoms' spheres. Energies with no states are left out. Columns: total, Ti s, Ti d, Br p, Br d, Sn s, Sn p, Pb s, Pb p.
-7.2: 0.12 0.00 0.00 0.02 0.00 0.00 0.00 0.06 0.00
-7.0: 0.10 0.00 0.00 0.01 0.00 0.00 0.00 0.05 0.00
-6.4: 0.04 0.00 0.00 0.01 0.00 0.01 0.00 0.00 0.00
-6.2: 0.35 0.00 0.00 0.07 0.00 0.10 0.00 0.00 0.00
-6.0: 0.06 0.00 0.00 0.01 0.00 0.02 0.00 0.00 0.00
-3.2: 0.03 0.00 0.00 0.01 0.00 0.00 0.00 0.00 0.00
-3.0: 0.58 0.01 0.00 0.26 0.00 0.00 0.06 0.00 0.00
-2.8: 1.03 0.03 0.01 0.49 0.00 0.00 0.08 0.00 0.01
-2.6: 1.25 0.07 0.01 0.61 0.00 0.00 0.02 0.00 0.03
-2.4: 0.76 0.02 0.04 0.37 0.00 0.00 0.01 0.00 0.02
-2.2: 1.75 0.00 0.17 0.86 0.00 0.00 0.00 0.00 0.00
-2.0: 2.06 0.00 0.20 1.02 0.01 0.00 0.01 0.00 0.01
-1.8: 1.76 0.00 0.16 0.88 0.01 0.00 0.01 0.00 0.00
-1.6: 1.56 0.00 0.11 0.79 0.00 0.00 0.00 0.00 0.00
-1.4: 1.16 0.00 0.06 0.60 0.00 0.00 0.00 0.00 0.00
-1.2: 1.21 0.00 0.06 0.64 0.00 0.00 0.00 0.00 0.00
-1.0: 1.28 0.00 0.06 0.70 0.00 0.00 0.00 0.00 0.00
-0.8: 1.38 0.00 0.04 0.79 0.00 0.00 0.00 0.00 0.00
-0.6: 1.94 0.00 0.03 1.16 0.00 0.00 0.00 0.00 0.00
-0.4: 2.24 0.00 0.02 1.39 0.00 0.00 0.00 0.00 0.00
-0.2: 2.31 0.00 0.02 1.48 0.00 0.00 0.00 0.00 0.00
0.0: 1.00 0.00 0.01 0.65 0.00 0.00 0.00 0.00 0.00
0.2: 0.03 0.00 0.00 0.02 0.00 0.00 0.00 0.00 0.00
1.8: 0.05 0.00 0.00 0.02 0.00 0.00 0.00 0.01 0.00
2.0: 0.17 0.00 0.00 0.09 0.00 0.00 0.00 0.04 0.00
2.2: 0.01 0.00 0.00 0.01 0.00 0.00 0.00 0.00 0.00
2.8: 0.25 0.00 0.16 0.03 0.00 0.00 0.00 0.00 0.00
3.0: 1.78 0.00 1.16 0.22 0.03 0.01 0.00 0.00 0.00
3.2: 0.89 0.00 0.45 0.18 0.01 0.04 0.00 0.00 0.00
3.4: 0.38 0.00 0.15 0.09 0.01 0.03 0.00 0.00 0.00
3.6: 2.04 0.00 1.16 0.31 0.04 0.00 0.00 0.00 0.00
3.8: 1.68 0.00 0.97 0.27 0.03 0.00 0.00 0.00 0.00
4.0: 0.08 0.00 0.05 0.01 0.00 0.00 0.00 0.00 0.00
5.8: 0.13 0.00 0.00 0.02 0.01 0.00 0.02 0.00 0.01
6.0: 0.52 0.00 0.00 0.08 0.02 0.00 0.07 0.00 0.05
6.2: 0.75 0.00 0.00 0.12 0.04 0.00 0.14 0.00 0.06
6.4: 0.54 0.00 0.00 0.09 0.03 0.00 0.11 0.00 0.04
6.6: 0.08 0.00 0.00 0.01 0.00 0.00 0.01 0.00 0.01
7.0: 0.05 0.00 0.00 0.00 0.00 0.00 0.00 0.00 0.00
7.2: 0.11 0.00 0.00 0.01 0.00 0.00 0.00 0.00 0.00
7.4: 0.07 0.00 0.00 0.01 0.00 0.00 0.00 0.00 0.00
7.6: 0.08 0.00 0.00 0.01 0.00 0.00 0.00 0.00 0.00
7.8: 0.19 0.00 0.00 0.02 0.00 0.00 0.00 0.00 0.00
8.0: 0.18 0.00 0.00 0.02 0.00 0.00 0.00 0.00 0.00
8.2: 0.33 0.01 0.01 0.03 0.01 0.00 0.00 0.00 0.00
8.4: 0.60 0.01 0.02 0.04 0.03 0.00 0.00 0.00 0.00
8.6: 0.75 0.01 0.03 0.04 0.05 0.00 0.00 0.00 0.00
8.8: 0.79 0.01 0.03 0.05 0.06 0.00 0.00 0.00 0.00
9.0: 0.90 0.01 0.03 0.05 0.07 0.00 0.00 0.00 0.00
9.2: 0.89 0.01 0.03 0.06 0.07 0.00 0.01 0.00 0.00
9.4: 0.86 0.01 0.03 0.05 0.08 0.00 0.01 0.00 0.00
9.6: 0.88 0.01 0.03 0.05 0.09 0.00 0.01 0.00 0.00
9.8: 0.88 0.01 0.02 0.06 0.10 0.00 0.01 0.00 0.01
10.0: 0.88 0.01 0.02 0.06 0.10 0.00 0.01 0.00 0.01
10.2: 0.94 0.01 0.02 0.07 0.11 0.00 0.01 0.00 0.00
10.4: 1.01 0.02 0.02 0.08 0.12 0.00 0.01 0.00 0.00

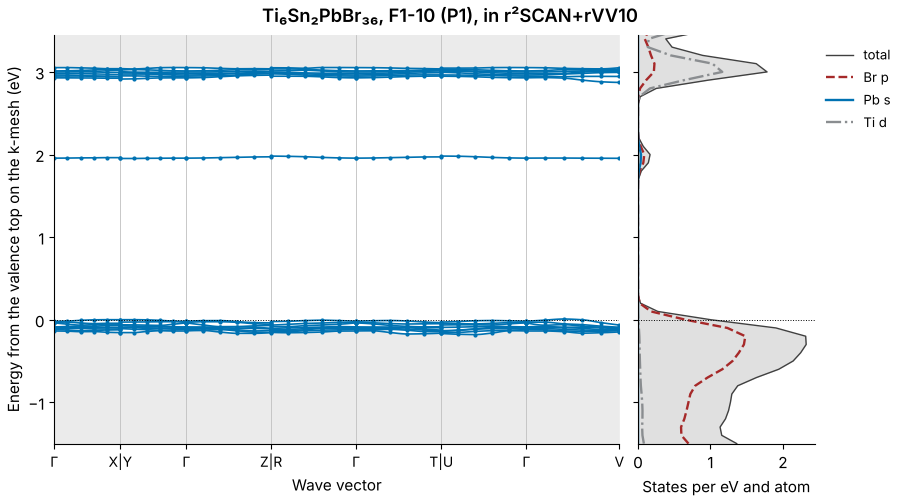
Bands and density of states of F1-10, in its cell of 45 atoms. The gap is 1.95 eV and direct. The valence top lies at k = (0.00, 0.00, 0.50) in the calculated cell's axes with most weight on Br p, and the conduction bottom at k = (0.00, 0.00, 0.50) in the calculated cell's axes with most on Br p. Dots are calculated levels and lines join them in order of energy; only 16 bands round the valence top were kept, and any others lie in the grey areas.

F1-18, an ordering of polymorph F1, has 45 atoms in the cell that was calculated.
Its relaxation, from the learned potential's structure, with the volume in Å³/atom, the pressure in GPa, the largest force in eV/Å and the energy in meV/atom above the last step's:
33.850 +0.68 0.399 +1.71
34.532 +0.51 0.390 +1.25
34.651 +0.03 0.025 0.00
34.525 +0.03 0.007 0.00
Relaxed:
P1; a 11.035, b 13.073, c 13.088, α 79.3, β 65.1, γ 65.1
Ti 0.666 0.002 0.666
Ti 0.833 0.167 0.167
Ti 0.000 0.333 0.668
Ti 0.335 0.333 0.999
Ti 0.333 0.000 0.334
Ti 0.500 0.499 0.501
Sn 0.999 0.667 0.334
Sn 0.167 0.834 0.833
Pb 0.666 0.668 0.999
Br 0.949 0.670 0.167
Br 0.714 0.159 0.663
Br 0.955 0.003 0.831
Br 0.534 0.842 0.337
Br 0.961 0.331 0.507
Br 0.887 0.494 0.003
Br 0.134 0.334 0.160
Br 0.701 0.500 0.341
Br 0.122 0.665 0.834
Br 0.876 0.166 0.327
Br 0.131 0.998 0.491
Br 0.867 0.840 0.665
Br 0.289 0.335 0.841
Br 0.049 0.833 0.332
Br 0.299 0.659 0.500
Br 0.710 0.844 0.001
Br 0.294 0.000 0.173
Br 0.039 0.494 0.669
Br 0.465 0.003 0.827
Br 0.034 0.168 0.008
Br 0.458 0.340 0.501
Br 0.211 0.833 0.002
Br 0.445 0.663 0.173
Br 0.212 0.497 0.333
Br 0.619 0.005 0.508
Br 0.381 0.492 0.996
Br 0.632 0.327 0.166
Br 0.202 0.176 0.671
Br 0.621 0.665 0.824
Br 0.372 0.161 0.336
Br 0.785 0.668 0.503
Br 0.378 0.836 0.664
Br 0.789 0.007 0.169
Br 0.544 0.498 0.660
Br 0.799 0.330 0.826
Br 0.536 0.173 0.998
Ti has 4 Br at 2.32 Å; Sn has 4 Br at 2.45–2.46 Å; Pb has 4 Br at 2.55–2.56 Å.
By those neighbours, no two Ti share an anion; no two Sn share an anion; no two Pb share an anion. All the bonds between cations and anions together form isolated groups.

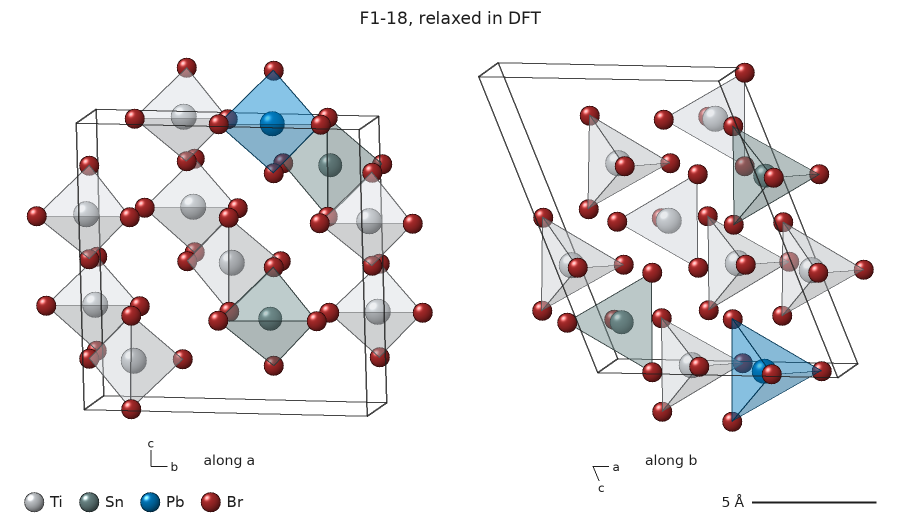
F1-18, relaxed in DFT, seen along a (left) and along b (right), with its conventional cell outlined. Polyhedra are drawn round Ti, Sn and Pb.

Volume 34.53 Å³/atom. Energy +0.5 meV/atom above DFT's lowest, where the learned potential had +0.4 above its own lowest of these.
On the final k-mesh, 3×2×2, the largest force is 0.010 eV/Å.
The gap is 1.93 eV, and the smallest direct one 1.93 eV.
The valence top lies at k = (0.000, 0.000, 0.500) in the calculated cell's axes, and is 99% Br p. Its inverse masses along x, y and z are 0.51, 0.35 and 0.02 per electron mass.
The conduction bottom lies at k = (0.000, 0.500, 0.000) in the calculated cell's axes, and is 63% Br p and 31% Pb s. Its inverse masses along x, y and z are 0.09, 0.07 and 0.03 per electron mass.
The relaxation and the bands in r²SCAN+rVV10 took 3935 s on 16 CPU cores (AMD EPYC).
In our DFT code, on that code's own k-mesh, r²SCAN without rVV10 gives a gap of 1.94 eV and the hybrid with 28.8% exact exchange 3.84 eV. That share is 1/ε∞, with ε∞ = 3.47 from r²SCAN's linear response for F1-1, since this one's own ε∞ wasn't calculated. Adding the shift gives 3.83 eV.
The density of states per eV and atom, smeared by 0.1 eV, against the energy in eV from the valence top. An orbital's share counts only what lies in the atoms' spheres. Energies with no states are left out. Columns: total, Ti s, Ti d, Br p, Br d, Sn s, Sn p, Pb s, Pb p.
-7.2: 0.13 0.00 0.00 0.02 0.00 0.00 0.00 0.06 0.00
-7.0: 0.08 0.00 0.00 0.01 0.00 0.00 0.00 0.04 0.00
-6.4: 0.05 0.00 0.00 0.01 0.00 0.01 0.00 0.00 0.00
-6.2: 0.35 0.00 0.00 0.07 0.00 0.10 0.00 0.00 0.00
-6.0: 0.05 0.00 0.00 0.01 0.00 0.01 0.00 0.00 0.00
-3.2: 0.05 0.00 0.00 0.02 0.00 0.00 0.00 0.00 0.00
-3.0: 0.60 0.00 0.00 0.27 0.00 0.00 0.06 0.00 0.00
-2.8: 0.98 0.03 0.01 0.46 0.00 0.00 0.07 0.00 0.01
-2.6: 1.29 0.07 0.01 0.63 0.00 0.00 0.02 0.00 0.03
-2.4: 0.79 0.02 0.04 0.38 0.00 0.00 0.01 0.00 0.02
-2.2: 1.75 0.00 0.17 0.86 0.00 0.00 0.01 0.00 0.00
-2.0: 1.91 0.00 0.19 0.95 0.01 0.00 0.01 0.00 0.00
-1.8: 1.82 0.00 0.16 0.91 0.01 0.00 0.00 0.00 0.00
-1.6: 1.64 0.00 0.11 0.83 0.00 0.00 0.00 0.00 0.00
-1.4: 1.15 0.00 0.07 0.59 0.00 0.00 0.00 0.00 0.00
-1.2: 1.19 0.00 0.06 0.63 0.00 0.00 0.00 0.00 0.00
-1.0: 1.24 0.00 0.05 0.68 0.00 0.00 0.00 0.00 0.00
-0.8: 1.43 0.00 0.04 0.82 0.00 0.00 0.00 0.00 0.00
-0.6: 1.96 0.00 0.03 1.18 0.00 0.00 0.00 0.00 0.00
-0.4: 2.19 0.00 0.02 1.36 0.00 0.00 0.00 0.00 0.00
-0.2: 2.32 0.00 0.02 1.49 0.00 0.00 0.00 0.00 0.00
0.0: 0.98 0.00 0.01 0.64 0.00 0.00 0.00 0.00 0.00
0.2: 0.03 0.00 0.00 0.02 0.00 0.00 0.00 0.00 0.00
1.8: 0.07 0.00 0.00 0.04 0.00 0.00 0.00 0.02 0.00
2.0: 0.15 0.00 0.00 0.08 0.00 0.00 0.00 0.04 0.00
2.2: 0.01 0.00 0.00 0.00 0.00 0.00 0.00 0.00 0.00
2.8: 0.25 0.00 0.16 0.03 0.00 0.00 0.00 0.00 0.00
3.0: 1.79 0.00 1.17 0.22 0.03 0.01 0.00 0.00 0.00
3.2: 0.89 0.00 0.45 0.18 0.01 0.04 0.00 0.00 0.00
3.4: 0.38 0.00 0.14 0.09 0.01 0.03 0.00 0.00 0.00
3.6: 2.05 0.00 1.17 0.31 0.04 0.00 0.00 0.00 0.00
3.8: 1.67 0.00 0.96 0.27 0.03 0.00 0.00 0.00 0.00
4.0: 0.08 0.00 0.05 0.01 0.00 0.00 0.00 0.00 0.00
5.6: 0.01 0.00 0.00 0.00 0.00 0.00 0.00 0.00 0.00
5.8: 0.18 0.00 0.00 0.03 0.01 0.00 0.02 0.00 0.02
6.0: 0.51 0.00 0.00 0.08 0.02 0.00 0.07 0.00 0.06
6.2: 0.74 0.00 0.00 0.12 0.04 0.00 0.14 0.00 0.05
6.4: 0.48 0.00 0.00 0.08 0.02 0.00 0.10 0.00 0.03
6.6: 0.10 0.00 0.00 0.02 0.00 0.00 0.02 0.00 0.01
7.0: 0.05 0.00 0.00 0.00 0.00 0.00 0.00 0.00 0.00
7.2: 0.11 0.00 0.00 0.01 0.00 0.00 0.00 0.00 0.00
7.4: 0.06 0.00 0.00 0.01 0.00 0.00 0.00 0.00 0.00
7.6: 0.07 0.00 0.00 0.01 0.00 0.00 0.00 0.00 0.00
7.8: 0.19 0.00 0.00 0.02 0.00 0.00 0.00 0.00 0.00
8.0: 0.20 0.00 0.00 0.02 0.01 0.00 0.00 0.00 0.00
8.2: 0.28 0.00 0.00 0.02 0.01 0.00 0.00 0.00 0.00
8.4: 0.38 0.00 0.01 0.03 0.02 0.00 0.00 0.00 0.00

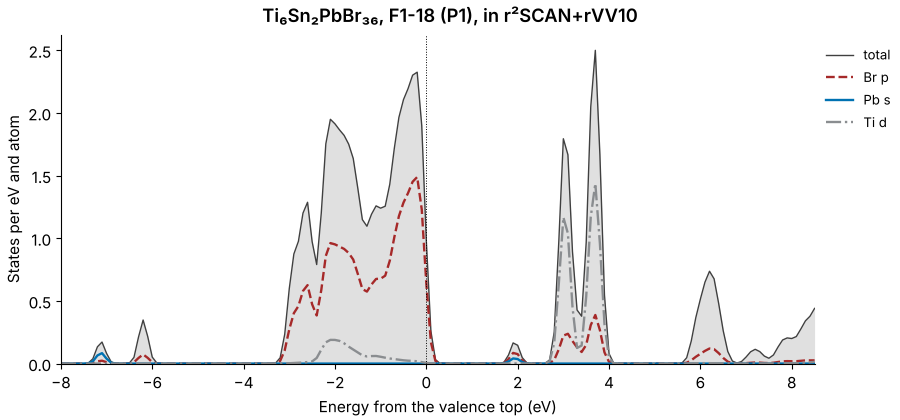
Density of states of F1-18, smeared by 0.1 eV. The gap on the k-mesh is 1.93 eV. The valence top has most weight on Br p, and the conduction bottom on Br p. No bands along a path were calculated for this cell of 45 atoms.

F1-24, an ordering of polymorph F1, has 45 atoms in the cell that was calculated.
Its relaxation, from the learned potential's structure, with the volume in Å³/atom, the pressure in GPa, the largest force in eV/Å and the energy in meV/atom above the last step's:
33.837 +0.92 3.134 +38.45
34.519 +0.72 3.111 +37.70
34.712 +0.43 0.861 +3.08
34.703 +0.12 0.303 +0.90
34.680 -0.09 0.116 +0.36
34.607 +0.01 0.082 +0.04
34.575 +0.05 0.086 +0.07
34.576 +0.03 0.018 0.00
Relaxed:
P1; a 11.071, b 13.062, c 13.084, α 79.3, β 65.1, γ 65.1
Ti 0.166 0.833 0.834
Ti 0.001 0.667 0.332
Ti 0.833 0.166 0.166
Ti 0.667 0.666 0.001
Ti 0.667 0.000 0.667
Ti 0.500 0.501 0.499
Sn 0.332 0.002 0.334
Sn 0.332 0.333 0.001
Pb 0.000 0.333 0.665
Br 0.779 0.329 0.838
Br 0.546 0.835 0.338
Br 0.791 0.006 0.168
Br 0.712 0.159 0.664
Br 0.801 0.668 0.493
Br 0.384 0.499 0.998
Br 0.628 0.665 0.840
Br 0.541 0.501 0.659
Br 0.633 0.326 0.166
Br 0.367 0.834 0.675
Br 0.623 0.001 0.508
Br 0.375 0.171 0.336
Br 0.466 0.664 0.159
Br 0.222 0.160 0.669
Br 0.459 0.341 0.500
Br 0.545 0.163 0.999
Br 0.467 0.000 0.827
Br 0.202 0.506 0.331
Br 0.291 0.999 0.164
Br 0.209 0.832 0.993
Br 0.299 0.660 0.498
Br 0.034 0.167 0.007
Br 0.283 0.336 0.834
Br 0.045 0.509 0.668
Br 0.119 0.997 0.500
Br 0.867 0.508 0.004
Br 0.124 0.673 0.835
Br 0.047 0.825 0.329
Br 0.119 0.335 0.169
Br 0.868 0.839 0.666
Br 0.953 0.332 0.490
Br 0.875 0.166 0.327
Br 0.966 0.992 0.833
Br 0.701 0.502 0.340
Br 0.955 0.670 0.174
Br 0.707 0.827 0.002
Ti has 4 Br at 2.32 Å; Sn has 4 Br at 2.45–2.46 Å; Pb has 4 Br at 2.55–2.56 Å.
By those neighbours, no two Ti share an anion; no two Sn share an anion; no two Pb share an anion. All the bonds between cations and anions together form isolated groups.

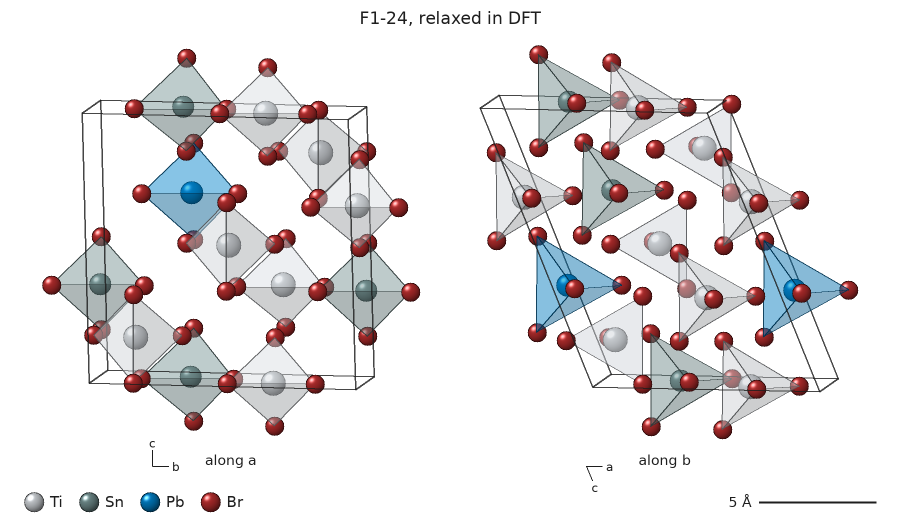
F1-24, relaxed in DFT, seen along a (left) and along b (right), with its conventional cell outlined. Polyhedra are drawn round Ti, Sn and Pb.

Volume 34.58 Å³/atom. Energy +0.7 meV/atom above DFT's lowest, where the learned potential had +0.6 above its own lowest of these.
On the final k-mesh, 3×2×2, the largest force is 0.017 eV/Å.
The gap is 1.92 eV, and the smallest direct one 1.93 eV.
The valence top lies at k = (0.000, 0.000, 0.500) in the calculated cell's axes, and is 99% Br p. Its inverse masses along x, y and z are 0.56, 0.42 and 0.04 per electron mass.
The conduction bottom lies at k = (0.000, 0.500, 0.000) in the calculated cell's axes, and is 62% Br p and 31% Pb s. Its inverse masses along x, y and z are 0.17, 0.07 and 0.04 per electron mass.
The relaxation and the bands in r²SCAN+rVV10 took 10704 s on 16 CPU cores (AMD EPYC).
In our DFT code, on that code's own k-mesh, r²SCAN without rVV10 gives a gap of 1.94 eV and the hybrid with 28.8% exact exchange 3.84 eV. That share is 1/ε∞, with ε∞ = 3.47 from r²SCAN's linear response for F1-1, since this one's own ε∞ wasn't calculated. Adding the shift gives 3.82 eV.
The density of states per eV and atom, smeared by 0.1 eV, against the energy in eV from the valence top. An orbital's share counts only what lies in the atoms' spheres. Energies with no states are left out. Columns: total, Sn s, Sn p, Br p, Br d, Ti s, Ti d, Pb s, Pb p.
-7.2: 0.14 0.00 0.00 0.02 0.00 0.00 0.00 0.07 0.00
-7.0: 0.08 0.00 0.00 0.01 0.00 0.00 0.00 0.04 0.00
-6.4: 0.04 0.01 0.00 0.01 0.00 0.00 0.00 0.00 0.00
-6.2: 0.35 0.10 0.00 0.07 0.00 0.00 0.00 0.00 0.00
-6.0: 0.05 0.02 0.00 0.01 0.00 0.00 0.00 0.00 0.00
-3.2: 0.03 0.00 0.00 0.01 0.00 0.00 0.00 0.00 0.00
-3.0: 0.60 0.00 0.06 0.27 0.00 0.01 0.00 0.00 0.00
-2.8: 1.07 0.00 0.08 0.51 0.00 0.03 0.01 0.00 0.01
-2.6: 1.26 0.00 0.02 0.61 0.00 0.07 0.01 0.00 0.03
-2.4: 0.69 0.00 0.01 0.34 0.00 0.02 0.04 0.00 0.01
-2.2: 1.85 0.00 0.01 0.91 0.00 0.00 0.18 0.00 0.00
-2.0: 2.04 0.00 0.01 1.01 0.01 0.00 0.21 0.00 0.01
-1.8: 1.86 0.00 0.01 0.93 0.01 0.00 0.16 0.00 0.00
-1.6: 1.40 0.00 0.00 0.71 0.00 0.00 0.09 0.00 0.00
-1.4: 1.16 0.00 0.00 0.60 0.00 0.00 0.06 0.00 0.00
-1.2: 1.22 0.00 0.00 0.65 0.00 0.00 0.06 0.00 0.00
-1.0: 1.25 0.00 0.00 0.69 0.00 0.00 0.06 0.00 0.00
-0.8: 1.42 0.00 0.00 0.81 0.00 0.00 0.04 0.00 0.00
-0.6: 2.00 0.00 0.00 1.20 0.00 0.00 0.03 0.00 0.00
-0.4: 2.22 0.00 0.00 1.38 0.00 0.00 0.02 0.00 0.00
-0.2: 2.33 0.00 0.00 1.49 0.00 0.00 0.02 0.00 0.00
0.0: 0.89 0.00 0.00 0.58 0.00 0.00 0.00 0.00 0.00
0.2: 0.03 0.00 0.00 0.02 0.00 0.00 0.00 0.00 0.00
1.8: 0.07 0.00 0.00 0.04 0.00 0.00 0.00 0.02 0.00
2.0: 0.15 0.00 0.00 0.07 0.00 0.00 0.00 0.04 0.00
2.2: 0.01 0.00 0.00 0.00 0.00 0.00 0.00 0.00 0.00
2.8: 0.31 0.00 0.00 0.04 0.00 0.00 0.20 0.00 0.00
3.0: 1.81 0.01 0.00 0.22 0.03 0.00 1.18 0.00 0.00
3.2: 0.84 0.04 0.00 0.18 0.01 0.00 0.40 0.00 0.00
3.4: 0.40 0.02 0.00 0.09 0.01 0.00 0.17 0.00 0.00
3.6: 2.14 0.01 0.00 0.32 0.05 0.00 1.22 0.00 0.00
3.8: 1.54 0.00 0.00 0.25 0.03 0.00 0.89 0.00 0.00
4.0: 0.06 0.00 0.00 0.01 0.00 0.00 0.03 0.00 0.00
5.8: 0.13 0.00 0.02 0.02 0.01 0.00 0.00 0.00 0.01
6.0: 0.62 0.00 0.09 0.09 0.03 0.00 0.00 0.00 0.07
6.2: 0.66 0.00 0.13 0.11 0.03 0.00 0.00 0.00 0.05
6.4: 0.52 0.00 0.11 0.09 0.03 0.00 0.00 0.00 0.03
6.6: 0.08 0.00 0.01 0.01 0.00 0.00 0.00 0.00 0.01
6.8: 0.01 0.00 0.00 0.00 0.00 0.00 0.00 0.00 0.00
7.0: 0.05 0.00 0.00 0.00 0.00 0.00 0.00 0.00 0.00
7.2: 0.12 0.00 0.00 0.01 0.00 0.00 0.00 0.00 0.00
7.4: 0.05 0.00 0.00 0.00 0.00 0.00 0.00 0.00 0.00
7.6: 0.09 0.00 0.00 0.01 0.00 0.00 0.00 0.00 0.00
7.8: 0.18 0.00 0.00 0.02 0.00 0.00 0.00 0.00 0.00
8.0: 0.17 0.00 0.00 0.02 0.00 0.00 0.00 0.00 0.00
8.2: 0.27 0.00 0.00 0.02 0.01 0.00 0.00 0.00 0.00
8.4: 0.40 0.00 0.00 0.03 0.02 0.01 0.01 0.00 0.00

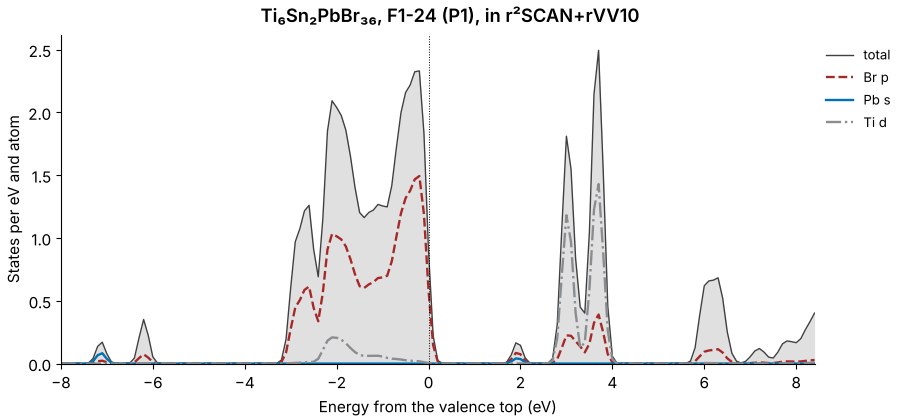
Density of states of F1-24, smeared by 0.1 eV. The gap on the k-mesh is 1.92 eV. The valence top has most weight on Br p, and the conduction bottom on Br p. No bands along a path were calculated for this cell of 45 atoms.

F1-SQS, a special quasirandom structure of polymorph F1, has 45 atoms in the cell that was calculated.
Its relaxation, from the learned potential's structure, with the volume in Å³/atom, the pressure in GPa, the largest force in eV/Å and the energy in meV/atom above the last step's:
33.824 +0.69 0.387 +1.69
34.505 +0.51 0.383 +1.22
34.605 +0.03 0.024 0.00
Relaxed:
P1; a 11.072, b 13.069, c 13.071, α 79.3, β 65.1, γ 65.1
Ti 0.667 0.000 0.666
Ti 0.999 0.668 0.333
Ti 0.166 0.834 0.833
Ti 0.334 0.334 0.999
Ti 0.334 0.999 0.334
Ti 0.500 0.501 0.499
Sn 0.833 0.168 0.166
Sn 0.999 0.335 0.668
Pb 0.667 0.666 0.999
Br 0.953 0.672 0.175
Br 0.714 0.159 0.662
Br 0.966 0.994 0.831
Br 0.534 0.841 0.338
Br 0.958 0.334 0.497
Br 0.889 0.496 0.005
Br 0.134 0.334 0.160
Br 0.701 0.503 0.340
Br 0.125 0.674 0.833
Br 0.879 0.166 0.335
Br 0.133 0.996 0.492
Br 0.868 0.840 0.664
Br 0.290 0.336 0.840
Br 0.045 0.826 0.331
Br 0.300 0.660 0.498
Br 0.711 0.843 0.000
Br 0.295 0.998 0.173
Br 0.042 0.504 0.670
Br 0.467 0.001 0.827
Br 0.047 0.168 0.998
Br 0.458 0.341 0.500
Br 0.208 0.834 0.993
Br 0.445 0.664 0.170
Br 0.198 0.507 0.333
Br 0.620 0.003 0.508
Br 0.378 0.493 0.997
Br 0.621 0.337 0.165
Br 0.213 0.169 0.670
Br 0.622 0.665 0.823
Br 0.372 0.160 0.336
Br 0.798 0.670 0.493
Br 0.366 0.836 0.673
Br 0.787 0.000 0.168
Br 0.542 0.500 0.659
Br 0.787 0.329 0.833
Br 0.534 0.174 0.999
Ti has 4 Br at 2.32 Å; Sn has 4 Br at 2.46 Å; Pb has 4 Br at 2.55 Å.
By those neighbours, no two Ti share an anion; no two Sn share an anion; no two Pb share an anion. All the bonds between cations and anions together form isolated groups.

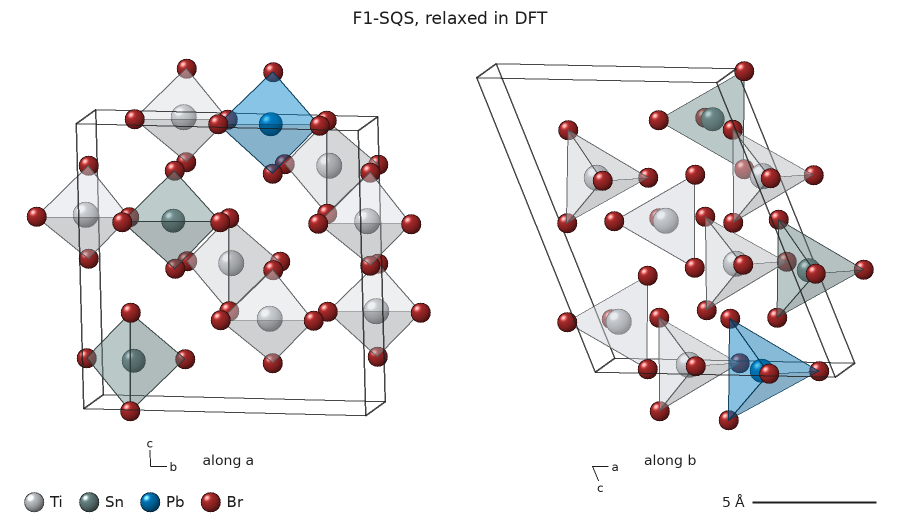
F1-SQS, relaxed in DFT, seen along a (left) and along b (right), with its conventional cell outlined. Polyhedra are drawn round Ti, Sn and Pb.

Volume 34.60 Å³/atom. Energy +0.4 meV/atom above DFT's lowest, where the learned potential had +0.2 above its own lowest of these.
On the final k-mesh, 3×2×2, the largest force is 0.032 eV/Å.
The gap is 1.94 eV, and direct to within 0.005 eV.
The valence top lies at k = (0.000, 0.500, 0.000) in the calculated cell's axes, and is 99% Br p. Its inverse masses along x, y and z are 0.53, 0.01 and 0.36 per electron mass.
The conduction bottom lies at k = (0.000, 0.500, 0.500) in the calculated cell's axes, and is 62% Br p and 31% Pb s. Its inverse masses along x, y and z are 0.15, 0.02 and 0.10 per electron mass.
The relaxation and the bands in r²SCAN+rVV10 took 7135 s on 16 CPU cores (AMD EPYC).
In our DFT code, on that code's own k-mesh, r²SCAN without rVV10 gives a gap of 1.96 eV and the hybrid with 28.8% exact exchange 3.86 eV. That share is 1/ε∞, with ε∞ = 3.47 from r²SCAN's linear response for F1-1. Adding the shift gives 3.84 eV.
The density of states per eV and atom, smeared by 0.1 eV, against the energy in eV from the valence top. An orbital's share counts only what lies in the atoms' spheres. Energies with no states are left out. Columns: total, Ti s, Ti d, Br p, Br d, Sn s, Sn p, Pb s, Pb p.
-7.2: 0.13 0.00 0.00 0.02 0.00 0.00 0.00 0.06 0.00
-7.0: 0.09 0.00 0.00 0.01 0.00 0.00 0.00 0.04 0.00
-6.4: 0.04 0.00 0.00 0.01 0.00 0.01 0.00 0.00 0.00
-6.2: 0.35 0.00 0.00 0.07 0.00 0.10 0.00 0.00 0.00
-6.0: 0.06 0.00 0.00 0.01 0.00 0.02 0.00 0.00 0.00
-3.2: 0.03 0.00 0.00 0.01 0.00 0.00 0.00 0.00 0.00
-3.0: 0.56 0.00 0.00 0.26 0.00 0.00 0.06 0.00 0.00
-2.8: 1.01 0.03 0.01 0.48 0.00 0.00 0.07 0.00 0.01
-2.6: 1.33 0.07 0.01 0.65 0.00 0.00 0.03 0.00 0.03
-2.4: 0.67 0.02 0.03 0.33 0.00 0.00 0.01 0.00 0.01
-2.2: 1.78 0.00 0.18 0.87 0.00 0.00 0.01 0.00 0.00
-2.0: 2.02 0.00 0.20 1.00 0.01 0.00 0.01 0.00 0.01
-1.8: 1.82 0.00 0.16 0.91 0.01 0.00 0.00 0.00 0.00
-1.6: 1.56 0.00 0.10 0.79 0.00 0.00 0.00 0.00 0.00
-1.4: 1.16 0.00 0.06 0.60 0.00 0.00 0.00 0.00 0.00
-1.2: 1.18 0.00 0.06 0.62 0.00 0.00 0.00 0.00 0.00
-1.0: 1.28 0.00 0.06 0.70 0.00 0.00 0.00 0.00 0.00
-0.8: 1.35 0.00 0.04 0.78 0.00 0.00 0.00 0.00 0.00
-0.6: 2.00 0.00 0.03 1.20 0.00 0.00 0.00 0.00 0.00
-0.4: 2.28 0.00 0.03 1.41 0.00 0.00 0.00 0.00 0.00
-0.2: 2.33 0.00 0.02 1.49 0.00 0.00 0.00 0.00 0.00
0.0: 0.96 0.00 0.01 0.63 0.00 0.00 0.00 0.00 0.00
0.2: 0.03 0.00 0.00 0.02 0.00 0.00 0.00 0.00 0.00
1.8: 0.06 0.00 0.00 0.03 0.00 0.00 0.00 0.01 0.00
2.0: 0.16 0.00 0.00 0.08 0.00 0.00 0.00 0.04 0.00
2.2: 0.01 0.00 0.00 0.00 0.00 0.00 0.00 0.00 0.00
2.8: 0.24 0.00 0.16 0.03 0.00 0.00 0.00 0.00 0.00
3.0: 1.77 0.00 1.15 0.22 0.03 0.01 0.00 0.00 0.00
3.2: 0.90 0.00 0.47 0.18 0.01 0.04 0.00 0.00 0.00
3.4: 0.38 0.00 0.14 0.10 0.01 0.03 0.00 0.00 0.00
3.6: 2.04 0.00 1.17 0.31 0.04 0.01 0.00 0.00 0.00
3.8: 1.69 0.00 0.97 0.27 0.03 0.00 0.00 0.00 0.00
4.0: 0.09 0.00 0.05 0.01 0.00 0.00 0.00 0.00 0.00
5.8: 0.11 0.00 0.00 0.02 0.01 0.00 0.01 0.00 0.01
6.0: 0.56 0.00 0.00 0.08 0.03 0.00 0.08 0.00 0.06
6.2: 0.72 0.00 0.00 0.12 0.04 0.00 0.14 0.00 0.05
6.4: 0.54 0.00 0.00 0.09 0.03 0.00 0.11 0.00 0.04
6.6: 0.08 0.00 0.00 0.01 0.00 0.00 0.02 0.00 0.00
7.0: 0.05 0.00 0.00 0.00 0.00 0.00 0.00 0.00 0.00
7.2: 0.12 0.00 0.00 0.01 0.00 0.00 0.00 0.00 0.00
7.4: 0.06 0.00 0.00 0.00 0.00 0.00 0.00 0.00 0.00
7.6: 0.08 0.00 0.00 0.01 0.00 0.00 0.00 0.00 0.00
7.8: 0.20 0.00 0.00 0.02 0.00 0.00 0.00 0.00 0.00
8.0: 0.14 0.00 0.00 0.01 0.00 0.00 0.00 0.00 0.00
8.2: 0.26 0.00 0.00 0.02 0.01 0.00 0.00 0.00 0.00
8.4: 0.43 0.01 0.01 0.03 0.02 0.00 0.00 0.00 0.00

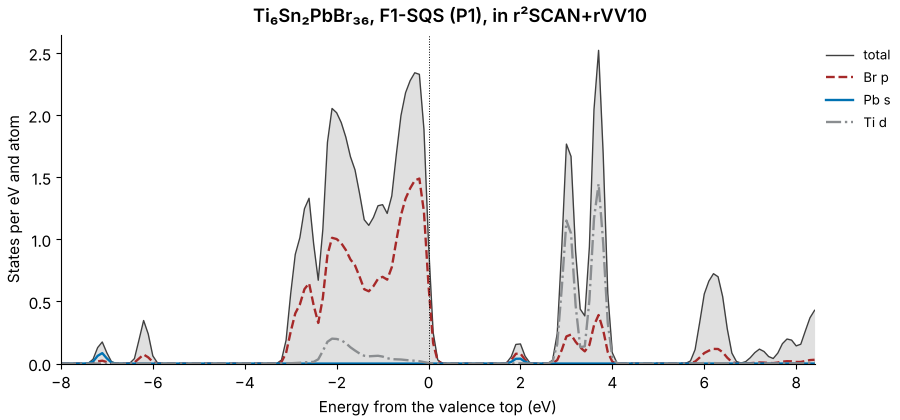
Density of states of F1-SQS, smeared by 0.1 eV. The gap on the k-mesh is 1.94 eV. The valence top has most weight on Br p, and the conduction bottom on Br p. No bands along a path were calculated for this cell of 45 atoms.

F2-1, one ordering of polymorph F2, has 45 atoms in the cell that was calculated.
Its relaxation, from the learned potential's structure, with the volume in Å³/atom, the pressure in GPa, the largest force in eV/Å and the energy in meV/atom above the last step's:
33.977 +0.68 0.394 +1.70
34.661 +0.50 0.387 +1.25
34.739 +0.03 0.029 0.00
Relaxed:
I222; a 10.984, b 16.867, c 16.875, α 90.0, β 90.0, γ 90.0
Ti 4g 0.000 0.832 0.000
Ti 8k 0.500 0.332 0.167
Sn 4j 0.000 0.500 0.667
Pb 2d 0.000 0.500 0.000
Br 8k 0.138 0.414 0.086
Br 8k 0.868 0.583 0.750
Br 8k 0.877 0.753 0.921
Br 8k 0.624 0.747 0.754
Br 8k 0.122 0.088 0.079
Br 8k 0.621 0.412 0.753
Br 8k 0.868 0.583 0.416
Br 8k 0.377 0.253 0.088
Br 8k 0.378 0.412 0.913
Ti has 4 Br at 2.32 Å; Sn has 4 Br at 2.46 Å; Pb has 4 Br at 2.55 Å.
By those neighbours, no two Ti share an anion; no two Sn share an anion; no two Pb share an anion. All the bonds between cations and anions together form isolated groups.

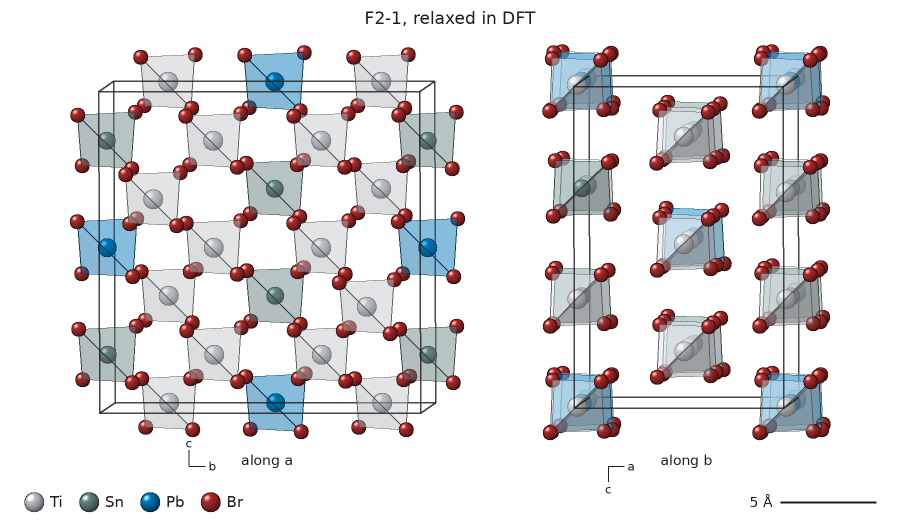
F2-1, relaxed in DFT, seen along a (left) and along b (right), with its conventional cell outlined. Polyhedra are drawn round Ti, Sn and Pb.

Volume 34.74 Å³/atom. Energy +1.5 meV/atom above DFT's lowest, where the learned potential had +1.1 above its own lowest of these.
On the final k-mesh, 3×2×2, the largest force is 0.022 eV/Å.
The gap is 1.94 eV, and the smallest direct one 1.96 eV.
The valence top lies at k = (0.000, 0.500, 0.000) in the calculated cell's axes, and is 100% Br p, 2-fold degenerate or nearly so. Its inverse masses along x, y and z, as a mean over those bands, are 0.48, 0.59 and 0.55 per electron mass.
The conduction bottom lies at k = (0.000, 0.500, 0.500) in the calculated cell's axes, and is 61% Br p, 31% Pb s and 4% Ti d. Its inverse masses along x, y and z are 0.06, 0.14 and 0.14 per electron mass.
The relaxation and the bands in r²SCAN+rVV10 took 7954 s on 16 CPU cores (AMD EPYC).
In our DFT code, on that code's own k-mesh, r²SCAN without rVV10 gives a gap of 1.96 eV and the hybrid with 28.8% exact exchange 3.87 eV. That share is 1/ε∞, with ε∞ = 3.47 from r²SCAN's linear response for F1-1, since this one's own ε∞ wasn't calculated. Adding the shift gives 3.85 eV.
The density of states per eV and atom, smeared by 0.1 eV, against the energy in eV from the valence top. An orbital's share counts only what lies in the atoms' spheres. Energies with no states are left out. Columns: total, Ti s, Ti d, Br p, Br d, Sn s, Sn p, Pb s, Pb p.
-7.2: 0.13 0.00 0.00 0.02 0.00 0.00 0.00 0.06 0.00
-7.0: 0.09 0.00 0.00 0.01 0.00 0.00 0.00 0.04 0.00
-6.4: 0.04 0.00 0.00 0.01 0.00 0.01 0.00 0.00 0.00
-6.2: 0.35 0.00 0.00 0.07 0.00 0.10 0.00 0.00 0.00
-6.0: 0.06 0.00 0.00 0.01 0.00 0.02 0.00 0.00 0.00
-3.2: 0.02 0.00 0.00 0.01 0.00 0.00 0.00 0.00 0.00
-3.0: 0.55 0.01 0.00 0.25 0.00 0.00 0.06 0.00 0.00
-2.8: 1.18 0.03 0.01 0.55 0.00 0.00 0.08 0.00 0.01
-2.6: 1.24 0.07 0.01 0.60 0.00 0.00 0.02 0.00 0.03
-2.4: 0.67 0.02 0.04 0.33 0.00 0.00 0.00 0.00 0.01
-2.2: 2.02 0.00 0.20 0.99 0.01 0.00 0.01 0.00 0.00
-2.0: 1.89 0.00 0.19 0.95 0.01 0.00 0.01 0.00 0.00
-1.8: 1.59 0.00 0.16 0.79 0.00 0.00 0.00 0.00 0.00
-1.6: 1.44 0.00 0.10 0.72 0.00 0.00 0.01 0.00 0.00
-1.4: 1.25 0.00 0.06 0.65 0.00 0.00 0.00 0.00 0.00
-1.2: 1.47 0.00 0.07 0.78 0.00 0.00 0.00 0.00 0.00
-1.0: 1.38 0.00 0.06 0.76 0.00 0.00 0.00 0.00 0.00
-0.8: 1.38 0.00 0.04 0.79 0.00 0.00 0.00 0.00 0.00
-0.6: 1.77 0.00 0.03 1.06 0.00 0.00 0.00 0.00 0.00
-0.4: 2.23 0.00 0.02 1.38 0.00 0.00 0.00 0.00 0.00
-0.2: 2.30 0.00 0.01 1.48 0.00 0.00 0.00 0.00 0.00
0.0: 0.93 0.00 0.00 0.61 0.00 0.00 0.00 0.00 0.00
0.2: 0.03 0.00 0.00 0.02 0.00 0.00 0.00 0.00 0.00
1.8: 0.05 0.00 0.00 0.03 0.00 0.00 0.00 0.01 0.00
2.0: 0.16 0.00 0.00 0.08 0.00 0.00 0.00 0.04 0.00
2.2: 0.01 0.00 0.00 0.00 0.00 0.00 0.00 0.00 0.00
2.8: 0.35 0.00 0.23 0.04 0.01 0.00 0.00 0.00 0.00
3.0: 1.81 0.00 1.18 0.22 0.03 0.01 0.00 0.00 0.00
3.2: 0.74 0.00 0.36 0.15 0.01 0.04 0.00 0.00 0.00
3.4: 0.42 0.00 0.16 0.11 0.01 0.03 0.00 0.00 0.00
3.6: 2.33 0.00 1.33 0.36 0.05 0.01 0.00 0.00 0.00
3.8: 1.41 0.00 0.81 0.22 0.03 0.00 0.00 0.00 0.00
4.0: 0.04 0.00 0.02 0.01 0.00 0.00 0.00 0.00 0.00
5.8: 0.08 0.00 0.00 0.01 0.00 0.00 0.01 0.00 0.01
6.0: 0.61 0.00 0.00 0.10 0.03 0.00 0.08 0.00 0.07
6.2: 0.76 0.00 0.00 0.12 0.04 0.00 0.15 0.00 0.05
6.4: 0.44 0.00 0.00 0.07 0.02 0.00 0.09 0.00 0.03
6.6: 0.12 0.00 0.00 0.02 0.01 0.00 0.02 0.00 0.01
6.8: 0.01 0.00 0.00 0.00 0.00 0.00 0.00 0.00 0.00
7.0: 0.05 0.00 0.00 0.00 0.00 0.00 0.00 0.00 0.00
7.2: 0.13 0.00 0.00 0.01 0.00 0.00 0.00 0.00 0.00
7.4: 0.05 0.00 0.00 0.00 0.00 0.00 0.00 0.00 0.00
7.6: 0.10 0.00 0.00 0.01 0.00 0.00 0.00 0.00 0.00
7.8: 0.19 0.00 0.00 0.02 0.00 0.00 0.00 0.00 0.00
8.0: 0.14 0.00 0.00 0.01 0.00 0.00 0.00 0.00 0.00
8.2: 0.30 0.01 0.00 0.02 0.01 0.00 0.00 0.00 0.00
8.4: 0.41 0.01 0.01 0.03 0.02 0.00 0.00 0.00 0.00

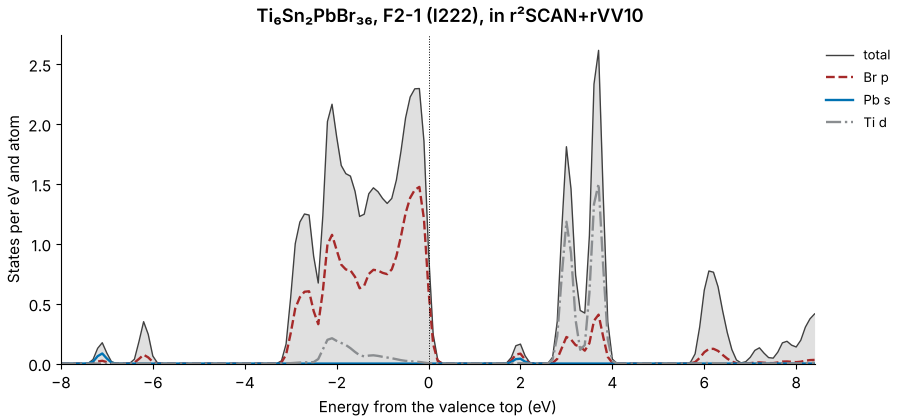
Density of states of F2-1, smeared by 0.1 eV. The gap on the k-mesh is 1.94 eV. The valence top has most weight on Br p, and the conduction bottom on Br p. No bands along a path were calculated for this cell of 45 atoms.
